# The search for the structures of KRbAgSn3F9

The nominal charges in KRbAgSn3F9 are K +1, Rb +1, Ag +1, Sn +2 and F -1. A search relaxed 36811 starts, in cells of up to 60 atoms, and found 3226 distinct states, numbered from the lowest. These energies come from a learned interatomic potential, not from DFT, and are for static structures at zero pressure. They are in meV per atom above the lowest state. A structure is given by its space group, its conventional cell in Å and degrees, and one atom of each site, with its Wyckoff position and fractional coordinates. Wave vectors and meshes refer to the primitive cell that was calculated, which isn't always the one printed. An atom's neighbours are those within 1.2 times the distance of its nearest, with each distance scaled by the two atoms' covalent radii, and any within the sum of those radii.

## The course of the search

Of the states, 120 lie within 5 meV/atom of the lowest, 321 within 10, 1298 within 25, 1917 within 50 and 3226 within 100. After the first search, 3 more lineages each began from starts of their own, and then all were merged. Before the merger the first search ended at 0.0 meV/atom, and the others at 0.0, +0.5 and 0.0. No start reached the lowest state directly: it came from changing or reordering another. Within 50 meV/atom of it, starts reached 1908 states, 1427 of them only once and 123 twice. By the Chao1 estimate about 8205 more in that range were missed.

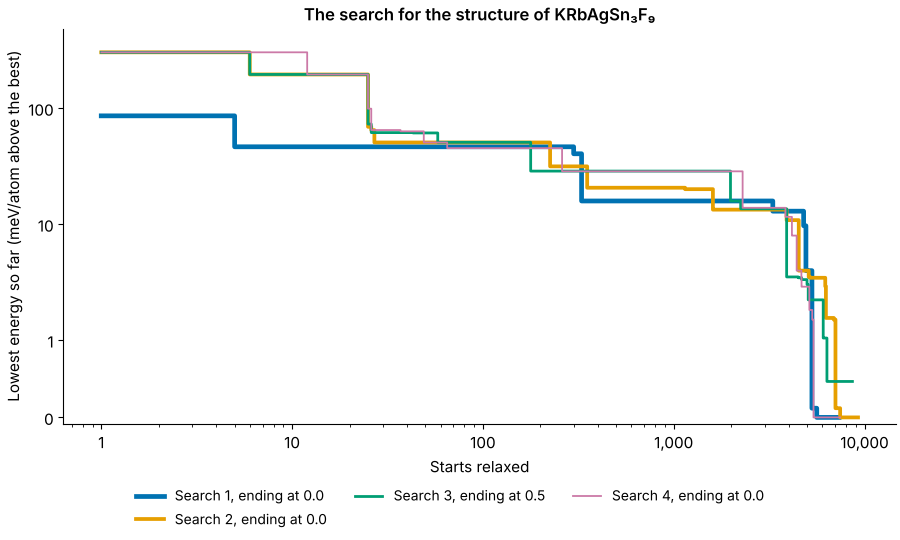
The lowest energy against the number of starts in 4 independent searches, which ended at 0.0, 0.0, 0.5 and 0.0 meV/atom above the lowest state. They were then merged, and 3,960 more starts, not shown, found nothing lower. The energy axis is linear up to 1 meV/atom and logarithmic above.

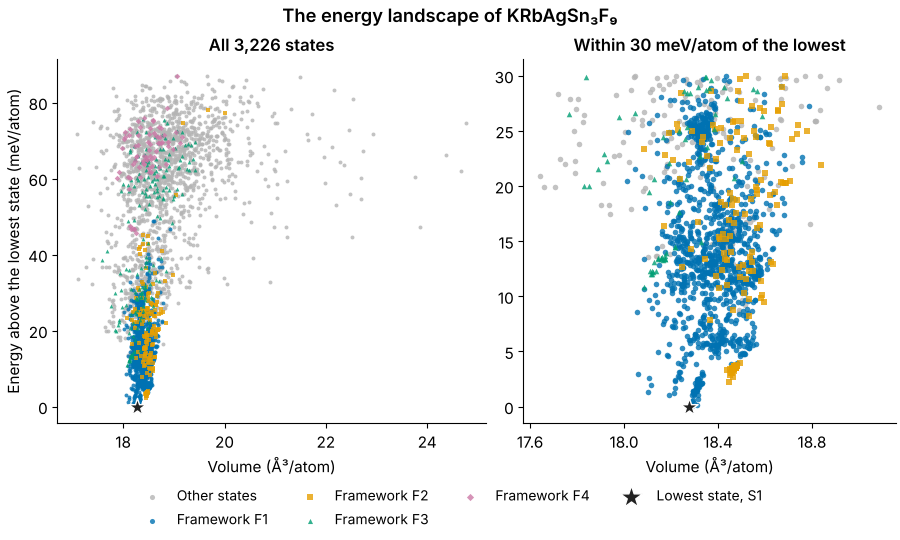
The energy and volume of the 3,226 states that the search relaxed fully, of which 1,522 lie within 30 meV/atom of the lowest. The lowest, S1, has space group P1 and 18.28 Å³/atom. Only the lower starts were followed to the end, so high states are under-counted. A framework's colour marks any state that loosely matches its geometry, in a cell of any size.

## The low-lying structures

S1, with 30 atoms in the cell that was calculated:
P1; a 7.440, b 7.441, c 11.209, α 71.8, β 84.0, γ 68.4
K 0.650 0.054 0.214
K 0.155 0.958 0.402
Rb 0.147 0.558 0.196
Rb 0.658 0.459 0.408
Ag 0.179 0.236 0.805
Ag 0.539 0.874 0.804
Sn 0.215 0.779 0.799
Sn 0.657 0.620 0.042
Sn 0.158 0.393 0.560
Sn 0.636 0.195 0.810
Sn 0.137 0.132 0.050
Sn 0.674 0.870 0.567
F 0.392 0.461 0.825
F 0.893 0.647 0.499
F 0.109 0.756 0.652
F 0.062 0.311 0.434
F 0.259 0.578 0.428
F 0.740 0.710 0.170
F 0.915 0.369 0.110
F 0.076 0.651 0.937
F 0.547 0.440 0.173
F 0.941 0.031 0.784
F 0.430 0.182 0.523
F 0.695 0.402 0.670
F 0.524 0.850 0.437
F 0.787 0.046 0.435
F 0.282 0.160 0.178
F 0.364 0.839 0.086
F 0.733 0.227 0.957
F 0.017 0.967 0.183
K has 7 F at 2.57–2.88 Å; Rb has 9 F at 2.78–3.04 Å; Ag has 0 or 2 F at 2.77–2.79 Å; Sn has 4 F at 1.96–2.31 Å; Ag–Sn contacts of 2.63 Å.
Volume 18.28 Å³/atom. Energy 0.0 meV/atom.
By those neighbours, the K polyhedra share edges with one another and form chains; the Rb polyhedra share edges with one another and form chains; no two Ag share an anion; the Sn polyhedra share corners with one another and form chains. All the bonds between cations and anions together form isolated groups and a three-dimensional network.

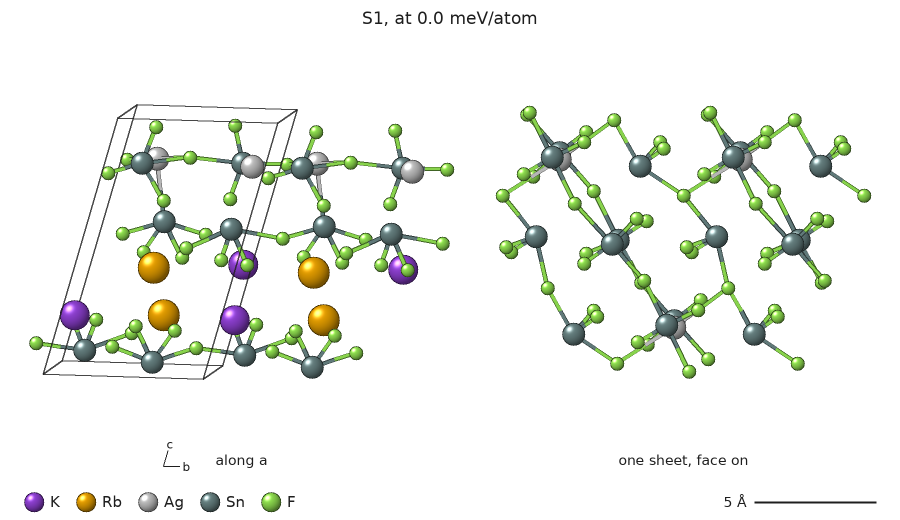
S1, at 0.0 meV/atom, seen along a (left) and as one sheet, face on (right), with its conventional cell outlined. The bonds of K and Rb are left out.

S2, with 60 atoms in the cell that was calculated:
P1; a 8.374, b 11.211, c 12.305, α 75.4, β 90.0, γ 79.3
K 0.352 0.237 0.414
K 0.149 0.050 0.710
K 0.850 0.237 0.914
K 0.651 0.049 0.210
Rb 0.151 0.043 0.207
Rb 0.847 0.255 0.413
Rb 0.652 0.042 0.708
Rb 0.348 0.255 0.913
Ag 0.387 0.646 0.559
Ag 0.024 0.647 0.562
Ag 0.886 0.648 0.061
Ag 0.524 0.645 0.058
Sn 0.274 0.641 0.351
Sn 0.771 0.652 0.270
Sn 0.057 0.401 0.631
Sn 0.070 0.409 0.129
Sn 0.934 0.892 0.492
Sn 0.453 0.884 0.493
Sn 0.781 0.641 0.851
Sn 0.278 0.652 0.769
Sn 0.555 0.400 0.131
Sn 0.573 0.409 0.628
Sn 0.436 0.891 0.991
Sn 0.956 0.884 0.994
F 0.305 0.495 0.286
F 0.019 0.627 0.341
F 0.928 0.019 0.579
F 0.106 0.277 0.273
F 0.675 0.952 0.496
F 0.569 0.281 0.542
F 0.115 0.273 0.545
F 0.766 0.514 0.404
F 0.729 0.799 0.334
F 0.177 0.928 0.460
F 0.748 0.781 0.715
F 0.922 0.017 0.850
F 0.893 0.023 0.348
F 0.389 0.013 0.580
F 0.509 0.666 0.279
F 0.315 0.366 0.665
F 0.827 0.341 0.624
F 0.077 0.270 0.774
F 0.782 0.495 0.789
F 0.519 0.669 0.826
F 0.429 0.017 0.079
F 0.607 0.276 0.772
F 0.176 0.952 0.996
F 0.069 0.282 0.041
F 0.614 0.271 0.046
F 0.314 0.513 0.906
F 0.206 0.798 0.832
F 0.676 0.928 0.959
F 0.200 0.781 0.218
F 0.421 0.017 0.349
F 0.393 0.021 0.847
F 0.890 0.014 0.079
F 0.030 0.624 0.795
F 0.817 0.365 0.164
F 0.326 0.341 0.125
F 0.579 0.269 0.274
K has 7 F at 2.57–2.87 Å; Rb has 9 F at 2.78–3.05 Å; Ag has 0 to 3 F at 2.78–3.33 Å (uncounted ones from 3.24); Sn has 4 F at 1.96–2.32 Å; Ag–Sn contacts of 2.62–2.63 Å.
Volume 18.29 Å³/atom. Energy +0.1 meV/atom.
By those neighbours, the K polyhedra share edges with one another and form chains; the Rb polyhedra share edges with one another and form chains; no two Ag share an anion; the Sn polyhedra share corners with one another and form chains. All the bonds between cations and anions together form isolated groups and a three-dimensional network.

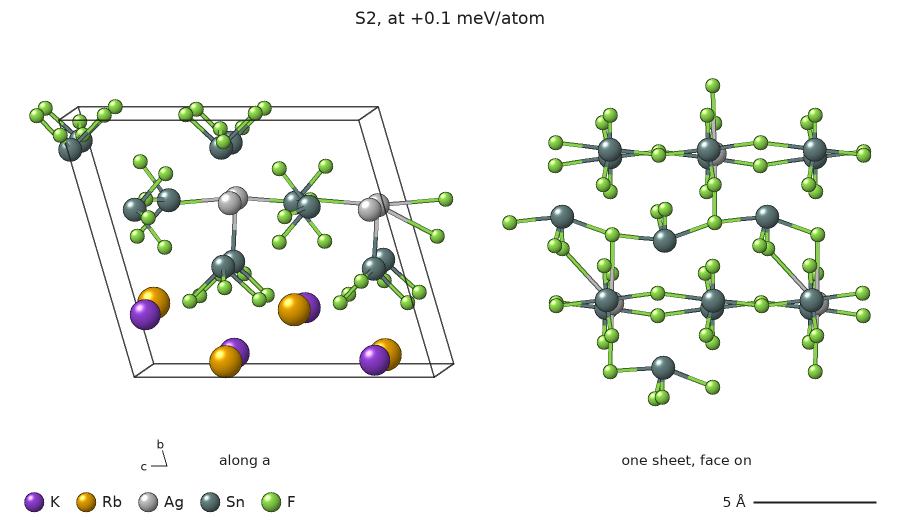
S2, at +0.1 meV/atom, seen along a (left) and as one sheet, face on (right), with its conventional cell outlined. The bonds of K and Rb are left out.

S3, with 30 atoms in the cell that was calculated:
P1; a 7.444, b 7.445, c 11.213, α 71.8, β 84.0, γ 68.5
K 0.648 0.059 0.212
K 0.151 0.963 0.400
Rb 0.145 0.563 0.194
Rb 0.655 0.464 0.406
Ag 0.174 0.242 0.803
Ag 0.537 0.876 0.803
Sn 0.218 0.777 0.797
Sn 0.655 0.623 0.040
Sn 0.154 0.397 0.558
Sn 0.640 0.193 0.808
Sn 0.137 0.137 0.049
Sn 0.672 0.876 0.565
F 0.400 0.475 0.787
F 0.891 0.653 0.497
F 0.088 0.782 0.651
F 0.060 0.317 0.430
F 0.257 0.582 0.428
F 0.739 0.714 0.167
F 0.912 0.372 0.109
F 0.110 0.612 0.936
F 0.544 0.445 0.173
F 0.946 0.007 0.818
F 0.427 0.187 0.522
F 0.735 0.369 0.668
F 0.521 0.854 0.436
F 0.782 0.053 0.431
F 0.280 0.164 0.178
F 0.363 0.844 0.083
F 0.708 0.250 0.954
F 0.015 0.972 0.179
K has 7 F at 2.57–2.86 Å; Rb has 9 F at 2.78–3.05 Å; Ag has 0 or 2 F at 2.79–2.81 Å; Sn has 4 F at 1.96–2.31 Å; Ag–Sn contacts of 2.63 Å.
Volume 18.31 Å³/atom. Energy +0.1 meV/atom.
By those neighbours, the K polyhedra share edges with one another and form chains; the Rb polyhedra share edges with one another and form chains; no two Ag share an anion; the Sn polyhedra share corners with one another and form chains. All the bonds between cations and anions together form isolated groups and a three-dimensional network.

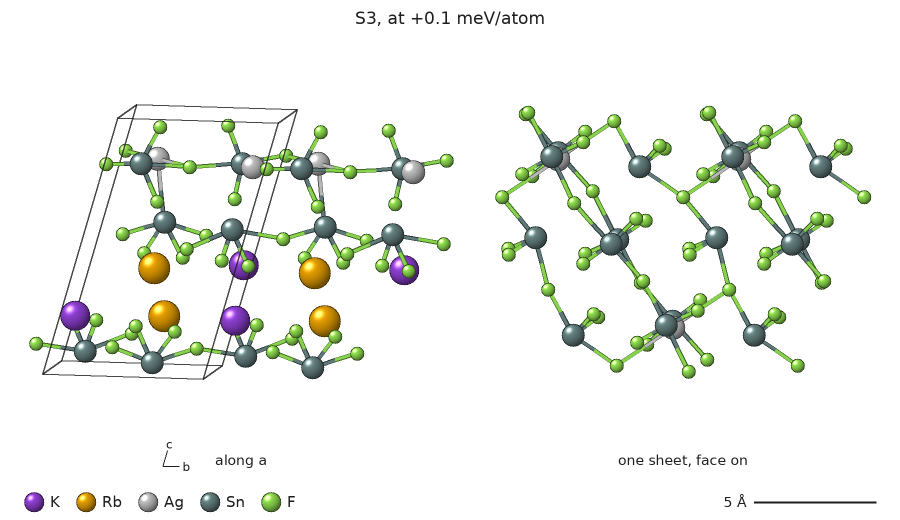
S3, at +0.1 meV/atom, seen along a (left) and as one sheet, face on (right), with its conventional cell outlined. The bonds of K and Rb are left out.

S4, with 30 atoms in the cell that was calculated:
P1; a 7.437, b 7.449, c 11.271, α 70.7, β 83.0, γ 68.6
K 0.403 0.993 0.092
K 0.405 0.591 0.893
Rb 0.901 0.088 0.892
Rb 0.900 0.488 0.094
Ag 0.026 0.683 0.492
Ag 0.397 0.327 0.492
Sn 0.343 0.785 0.492
Sn 0.885 0.922 0.256
Sn 0.888 0.682 0.730
Sn 0.926 0.361 0.493
Sn 0.403 0.407 0.246
Sn 0.406 0.160 0.738
F 0.035 0.069 0.128
F 0.664 0.207 0.186
F 0.496 0.609 0.118
F 0.831 0.179 0.633
F 0.453 0.945 0.346
F 0.853 0.299 0.353
F 0.170 0.083 0.504
F 0.771 0.869 0.126
F 0.470 0.778 0.639
F 0.036 0.704 0.857
F 0.665 0.898 0.799
F 0.774 0.499 0.861
F 0.299 0.973 0.868
F 0.134 0.371 0.774
F 0.299 0.351 0.115
F 0.131 0.653 0.211
F 0.498 0.232 0.869
F 0.615 0.551 0.481
K has 7 F at 2.59–2.82 Å; Rb has 9 F at 2.77–3.08 Å; Ag has 0 or 2 F at 2.69–2.86 Å; Sn has 4 F at 1.97–2.32 Å; Ag–Sn contacts of 2.64 Å.
Volume 18.30 Å³/atom. Energy +0.4 meV/atom.
By those neighbours, the K polyhedra share edges with one another and form chains; the Rb polyhedra share edges with one another and form chains; no two Ag share an anion; the Sn polyhedra share corners with one another and form chains. All the bonds between cations and anions together form isolated groups and a three-dimensional network.

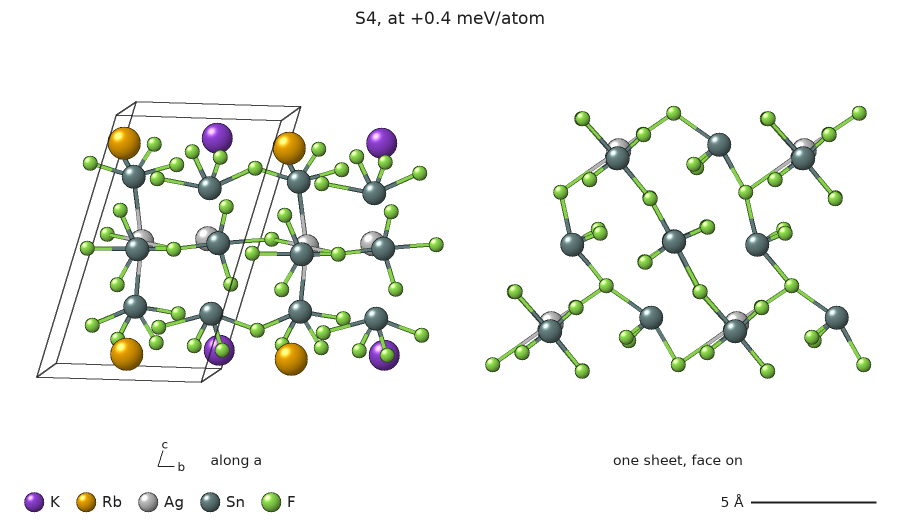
S4, at +0.4 meV/atom, seen along a (left) and as one sheet, face on (right), with its conventional cell outlined. The bonds of K and Rb are left out.

S5, with 60 atoms in the cell that was calculated:
P1; a 8.387, b 11.242, c 12.294, α 74.8, β 89.9, γ 79.2
K 0.158 0.896 0.886
K 0.659 0.889 0.903
K 0.858 0.090 0.094
K 0.358 0.087 0.599
Rb 0.357 0.095 0.098
Rb 0.859 0.090 0.600
Rb 0.659 0.891 0.407
Rb 0.161 0.883 0.386
Ag 0.985 0.491 0.242
Ag 0.123 0.489 0.743
Ag 0.485 0.490 0.739
Ag 0.623 0.491 0.243
Sn 0.453 0.736 0.693
Sn 0.074 0.246 0.315
Sn 0.237 0.495 0.952
Sn 0.736 0.490 0.033
Sn 0.553 0.254 0.310
Sn 0.937 0.726 0.696
Sn 0.952 0.737 0.170
Sn 0.055 0.252 0.810
Sn 0.731 0.491 0.454
Sn 0.232 0.486 0.534
Sn 0.574 0.244 0.812
Sn 0.436 0.728 0.173
F 0.907 0.860 0.777
F 0.619 0.125 0.226
F 0.725 0.637 0.901
F 0.493 0.501 0.966
F 0.116 0.112 0.458
F 0.426 0.868 0.774
F 0.928 0.871 0.027
F 0.089 0.120 0.956
F 0.192 0.773 0.705
F 0.832 0.209 0.345
F 0.297 0.358 0.091
F 0.212 0.644 0.013
F 0.994 0.488 0.017
F 0.788 0.345 0.968
F 0.683 0.796 0.665
F 0.081 0.122 0.225
F 0.615 0.114 0.958
F 0.404 0.862 0.029
F 0.438 0.854 0.261
F 0.118 0.122 0.726
F 0.494 0.468 0.523
F 0.702 0.631 0.524
F 0.333 0.207 0.842
F 0.897 0.864 0.257
F 0.400 0.864 0.546
F 0.585 0.125 0.458
F 0.693 0.773 0.138
F 0.585 0.114 0.730
F 0.804 0.349 0.587
F 0.987 0.505 0.465
F 0.236 0.623 0.398
F 0.274 0.337 0.474
F 0.182 0.796 0.175
F 0.834 0.185 0.811
F 0.334 0.185 0.311
F 0.935 0.851 0.547
K has 7 or 8 F at 2.57–2.91 Å; Rb has 8 or 9 F at 2.74–3.07 Å; Ag has 0 or 2 F at 2.73–2.82 Å; Sn has 4 F at 1.96–2.32 Å; Ag–Sn contacts of 2.63 Å.
Volume 18.29 Å³/atom. Energy +0.5 meV/atom.
By those neighbours, the K polyhedra share edges with one another and form chains; the Rb polyhedra share edges with one another and form chains; no two Ag share an anion; the Sn polyhedra share corners with one another and form chains. All the bonds between cations and anions together form isolated groups and a three-dimensional network.

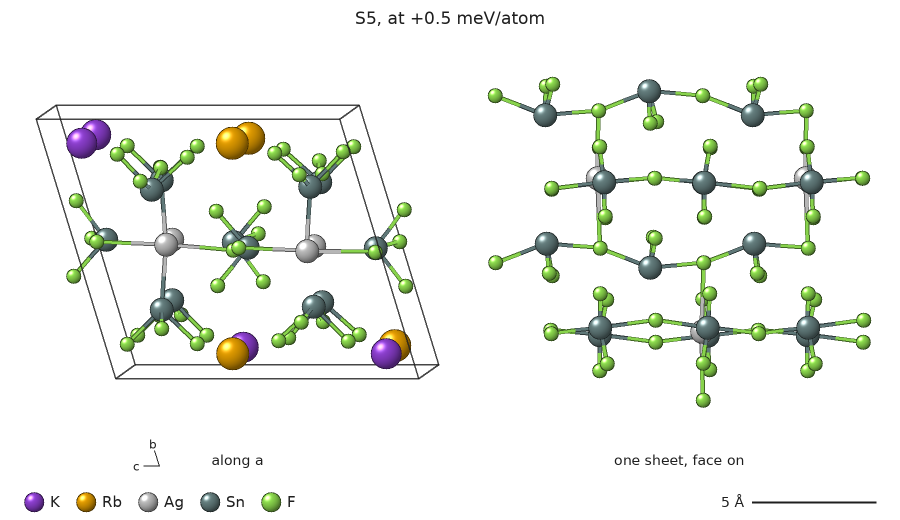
S5, at +0.5 meV/atom, seen along a (left) and as one sheet, face on (right), with its conventional cell outlined. The bonds of K and Rb are left out.

S6, with 60 atoms in the cell that was calculated:
P1; a 8.387, b 11.271, c 12.299, α 105.9, β 90.0, γ 100.7
K 0.841 0.896 0.114
K 0.340 0.891 0.097
K 0.139 0.084 0.409
K 0.641 0.089 0.394
Rb 0.641 0.092 0.894
Rb 0.143 0.098 0.918
Rb 0.339 0.887 0.590
Rb 0.839 0.882 0.612
Ag 0.015 0.490 0.752
Ag 0.877 0.490 0.253
Ag 0.514 0.490 0.254
Ag 0.377 0.490 0.754
Sn 0.547 0.736 0.304
Sn 0.924 0.244 0.679
Sn 0.766 0.494 0.044
Sn 0.266 0.495 0.965
Sn 0.444 0.252 0.684
Sn 0.062 0.729 0.301
Sn 0.047 0.735 0.828
Sn 0.944 0.252 0.206
Sn 0.266 0.486 0.542
Sn 0.765 0.485 0.462
Sn 0.424 0.245 0.205
Sn 0.564 0.727 0.825
F 0.094 0.865 0.225
F 0.382 0.124 0.768
F 0.277 0.644 0.096
F 0.511 0.507 0.032
F 0.884 0.109 0.536
F 0.572 0.869 0.225
F 0.071 0.868 0.973
F 0.881 0.125 0.057
F 0.807 0.773 0.290
F 0.166 0.206 0.650
F 0.702 0.357 0.905
F 0.791 0.644 0.987
F 0.007 0.489 0.978
F 0.217 0.359 0.038
F 0.317 0.795 0.335
F 0.916 0.122 0.770
F 0.417 0.119 0.055
F 0.596 0.863 0.969
F 0.561 0.851 0.735
F 0.909 0.117 0.283
F 0.504 0.466 0.475
F 0.295 0.623 0.470
F 0.666 0.209 0.219
F 0.102 0.861 0.741
F 0.601 0.863 0.452
F 0.410 0.120 0.536
F 0.307 0.773 0.860
F 0.383 0.110 0.281
F 0.198 0.336 0.412
F 0.013 0.499 0.528
F 0.766 0.621 0.602
F 0.725 0.336 0.520
F 0.818 0.796 0.824
F 0.165 0.185 0.172
F 0.665 0.184 0.681
F 0.064 0.854 0.452
K has 8 F at 2.59–2.89 Å; Rb has 8 F at 2.73–3.05 Å; Ag has 0 or 2 F at 2.78–2.81 Å; Sn has 4 F at 1.96–2.32 Å; Ag–Sn contacts of 2.63 Å.
Volume 18.29 Å³/atom. Energy +0.6 meV/atom.
By those neighbours, the K polyhedra share edges with one another and form chains; the Rb polyhedra share edges with one another and form chains; no two Ag share an anion; the Sn polyhedra share corners with one another and form chains. All the bonds between cations and anions together form isolated groups and a three-dimensional network.

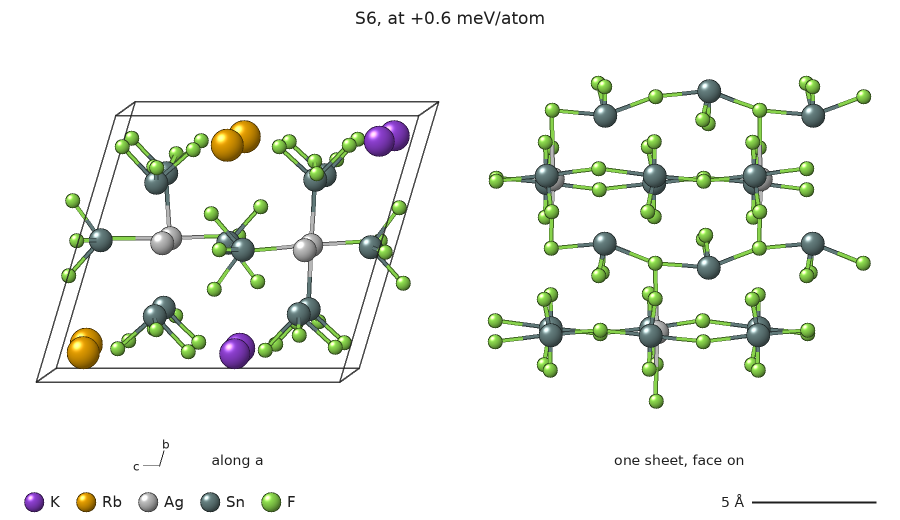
S6, at +0.6 meV/atom, seen along a (left) and as one sheet, face on (right), with its conventional cell outlined. The bonds of K and Rb are left out.

S7, with 30 atoms in the cell that was calculated:
P1; a 7.432, b 7.454, c 11.286, α 82.9, β 70.8, γ 68.5
K 0.445 0.748 0.788
K 0.035 0.750 0.603
Rb 0.944 0.250 0.801
Rb 0.548 0.252 0.589
Ag 0.242 0.207 0.195
Ag 0.618 0.853 0.195
Sn 0.717 0.176 0.195
Sn 0.878 0.736 0.958
Sn 0.637 0.741 0.434
Sn 0.300 0.751 0.195
Sn 0.365 0.256 0.951
Sn 0.116 0.258 0.439
F 0.037 0.991 0.179
F 0.375 0.033 0.475
F 0.097 0.691 0.342
F 0.685 0.852 0.567
F 0.424 0.658 0.563
F 0.794 0.657 0.827
F 0.133 0.483 0.889
F 0.855 0.313 0.057
F 0.058 0.850 0.826
F 0.464 0.448 0.212
F 0.825 0.485 0.501
F 0.748 0.285 0.334
F 0.159 0.384 0.567
F 0.964 0.117 0.568
F 0.338 0.115 0.823
F 0.657 0.030 0.915
F 0.267 0.662 0.049
F 0.534 0.381 0.821
K has 7 F at 2.58–2.90 Å; Rb has 9 F at 2.78–3.02 Å; Ag has 0 or 2 F at 2.64–2.91 Å; Sn has 4 F at 1.97–2.31 Å; Ag–Sn contacts of 2.63 Å.
Volume 18.32 Å³/atom. Energy +0.7 meV/atom.
By those neighbours, the K polyhedra share edges with one another and form chains; the Rb polyhedra share edges with one another and form chains; no two Ag share an anion; the Sn polyhedra share corners with one another and form chains. All the bonds between cations and anions together form isolated groups and a three-dimensional network.

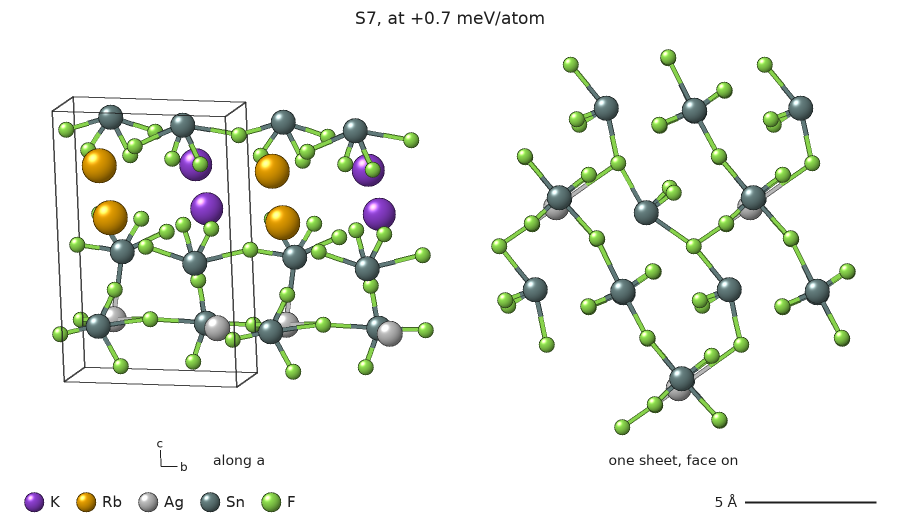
S7, at +0.7 meV/atom, seen along a (left) and as one sheet, face on (right), with its conventional cell outlined. The bonds of K and Rb are left out.

S8, with 60 atoms in the cell that was calculated:
P1; a 7.436, b 11.166, c 13.965, α 106.1, β 98.0, γ 95.7
K 0.671 0.787 0.032
K 0.636 0.616 0.490
K 0.177 0.804 0.537
K 0.130 0.601 0.984
Rb 0.423 0.807 0.287
Rb 0.889 0.592 0.233
Rb 0.925 0.808 0.784
Rb 0.381 0.594 0.738
Ag 0.288 0.199 0.120
Ag 0.013 0.204 0.391
Ag 0.836 0.203 0.568
Ag 0.476 0.199 0.949
Sn 0.580 0.205 0.403
Sn 0.952 0.956 0.313
Sn 0.356 0.444 0.207
Sn 0.730 0.192 0.111
Sn 0.198 0.952 0.075
Sn 0.110 0.451 0.447
Sn 0.104 0.208 0.903
Sn 0.460 0.964 0.822
Sn 0.840 0.436 0.698
Sn 0.210 0.199 0.612
Sn 0.703 0.971 0.579
Sn 0.609 0.433 0.946
F 0.677 0.226 0.264
F 0.217 0.516 0.332
F 0.464 0.354 0.393
F 0.224 0.569 0.160
F 0.551 0.575 0.299
F 0.090 0.834 0.360
F 0.092 0.886 0.188
F 0.423 0.065 0.297
F 0.760 0.822 0.223
F 0.920 0.163 0.998
F 0.532 0.479 0.103
F 0.933 0.328 0.182
F 0.950 0.579 0.433
F 0.807 0.570 0.027
F 0.358 0.823 0.086
F 0.783 0.924 0.419
F 0.826 0.041 0.134
F 0.502 0.837 0.495
F 0.185 0.248 0.769
F 0.703 0.489 0.825
F 0.966 0.350 0.904
F 0.714 0.571 0.663
F 0.036 0.566 0.793
F 0.594 0.833 0.859
F 0.603 0.912 0.697
F 0.942 0.070 0.799
F 0.269 0.831 0.727
F 0.360 0.168 0.482
F 0.024 0.487 0.592
F 0.414 0.339 0.664
F 0.446 0.561 0.933
F 0.311 0.582 0.532
F 0.861 0.839 0.589
F 0.282 0.913 0.926
F 0.330 0.058 0.636
F 0.996 0.822 0.989
K has 7 F at 2.56–2.93 Å; Rb has 9 F at 2.78–3.02 Å; Ag has 2 or 4 F at 2.83–3.52 Å (uncounted ones from 3.54); Sn has 4 F at 1.96–2.32 Å; Ag–Sn contacts of 2.64–2.65 Å.
Volume 18.19 Å³/atom. Energy +1.0 meV/atom.
By those neighbours, the K polyhedra share edges with one another and form chains; the Rb polyhedra share edges with one another and form chains; the Ag polyhedra share corners with one another and form chains; the Sn polyhedra share corners with one another and form chains. All the bonds between cations and anions together form a three-dimensional network.

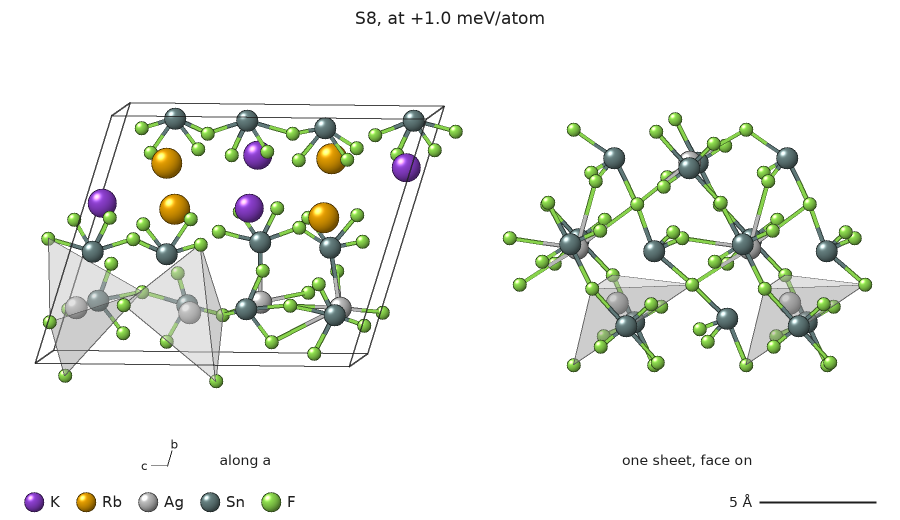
S8, at +1.0 meV/atom, seen along a (left) and as one sheet, face on (right), with its conventional cell outlined. Polyhedra are drawn round Ag where four to nine neighbours enclose it, and the bonds of K and Rb are left out.

S9, with 60 atoms in the cell that was calculated:
P1; a 8.386, b 11.280, c 12.296, α 105.8, β 90.0, γ 100.8
K 0.032 0.093 0.914
K 0.734 0.894 0.097
K 0.230 0.886 0.111
K 0.531 0.088 0.898
Rb 0.531 0.094 0.394
Rb 0.232 0.892 0.618
Rb 0.730 0.887 0.594
Rb 0.031 0.089 0.414
Ag 0.494 0.492 0.756
Ag 0.356 0.487 0.260
Ag 0.994 0.488 0.256
Ag 0.855 0.493 0.755
Sn 0.446 0.733 0.305
Sn 0.308 0.255 0.706
Sn 0.110 0.490 0.046
Sn 0.610 0.490 0.966
Sn 0.825 0.247 0.705
Sn 0.924 0.725 0.303
Sn 0.949 0.739 0.827
Sn 0.325 0.242 0.183
Sn 0.599 0.490 0.545
Sn 0.098 0.490 0.467
Sn 0.810 0.250 0.184
Sn 0.430 0.731 0.826
F 0.961 0.859 0.225
F 0.799 0.115 0.784
F 0.368 0.492 0.030
F 0.866 0.488 0.982
F 0.307 0.127 0.558
F 0.488 0.862 0.222
F 0.988 0.869 0.973
F 0.299 0.110 0.038
F 0.706 0.795 0.338
F 0.565 0.209 0.716
F 0.094 0.345 0.910
F 0.668 0.635 0.102
F 0.164 0.636 0.983
F 0.591 0.344 0.028
F 0.206 0.770 0.291
F 0.279 0.124 0.789
F 0.776 0.117 0.038
F 0.465 0.865 0.971
F 0.489 0.858 0.740
F 0.269 0.114 0.267
F 0.852 0.469 0.526
F 0.362 0.512 0.487
F 0.063 0.206 0.150
F 0.960 0.868 0.744
F 0.454 0.860 0.454
F 0.772 0.124 0.554
F 0.208 0.797 0.828
F 0.807 0.122 0.269
F 0.566 0.350 0.408
F 0.137 0.632 0.604
F 0.674 0.630 0.480
F 0.103 0.349 0.530
F 0.706 0.776 0.858
F 0.554 0.184 0.184
F 0.054 0.185 0.674
F 0.990 0.850 0.454
K has 8 F at 2.59–2.91 Å; Rb has 8 F at 2.73–3.08 Å; Ag has 0 or 2 F at 2.72–2.85 Å; Sn has 4 F at 1.96–2.34 Å; Ag–Sn contacts of 2.63 Å.
Volume 18.30 Å³/atom. Energy +1.0 meV/atom.
By those neighbours, the K polyhedra share edges with one another and form chains; the Rb polyhedra share edges with one another and form chains; no two Ag share an anion; the Sn polyhedra share corners with one another and form chains. All the bonds between cations and anions together form isolated groups and a three-dimensional network.

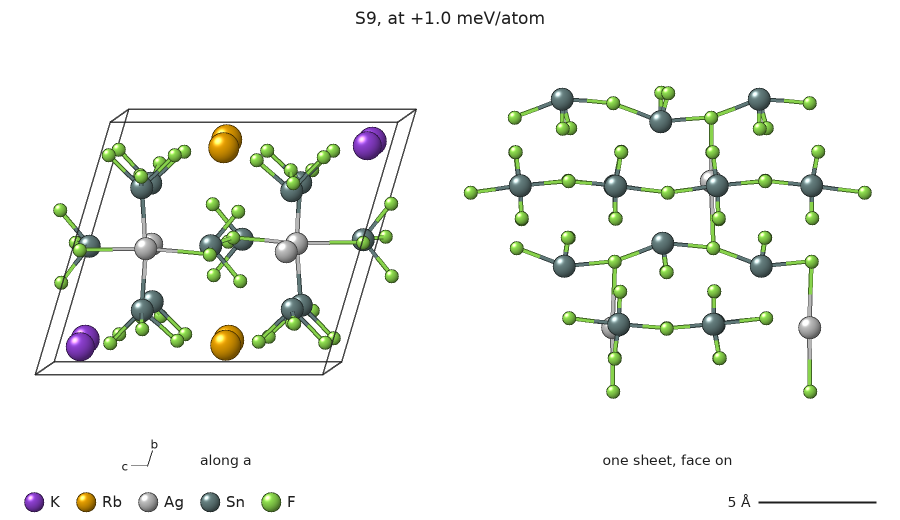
S9, at +1.0 meV/atom, seen along a (left) and as one sheet, face on (right), with its conventional cell outlined. The bonds of K and Rb are left out.

S10, with 60 atoms in the cell that was calculated:
P1; a 8.391, b 11.280, c 12.292, α 105.7, β 90.0, γ 100.7
K 0.025 0.100 0.919
K 0.727 0.902 0.102
K 0.224 0.894 0.115
K 0.525 0.096 0.903
Rb 0.525 0.101 0.398
Rb 0.226 0.900 0.622
Rb 0.724 0.894 0.600
Rb 0.025 0.096 0.419
Ag 0.488 0.500 0.761
Ag 0.350 0.495 0.263
Ag 0.988 0.496 0.260
Ag 0.850 0.501 0.760
Sn 0.441 0.740 0.310
Sn 0.302 0.263 0.711
Sn 0.104 0.498 0.051
Sn 0.604 0.498 0.970
Sn 0.819 0.255 0.709
Sn 0.920 0.733 0.308
Sn 0.943 0.746 0.832
Sn 0.318 0.250 0.187
Sn 0.593 0.498 0.550
Sn 0.092 0.498 0.471
Sn 0.803 0.258 0.189
Sn 0.424 0.739 0.831
F 0.957 0.868 0.229
F 0.792 0.123 0.789
F 0.362 0.505 0.035
F 0.859 0.491 0.987
F 0.300 0.136 0.562
F 0.481 0.869 0.227
F 0.982 0.878 0.978
F 0.292 0.117 0.042
F 0.701 0.803 0.342
F 0.559 0.217 0.720
F 0.092 0.353 0.915
F 0.665 0.643 0.106
F 0.153 0.643 0.988
F 0.580 0.352 0.033
F 0.200 0.778 0.297
F 0.273 0.131 0.794
F 0.770 0.125 0.043
F 0.459 0.872 0.976
F 0.483 0.866 0.745
F 0.263 0.122 0.272
F 0.853 0.501 0.538
F 0.351 0.494 0.483
F 0.058 0.214 0.155
F 0.954 0.875 0.749
F 0.450 0.868 0.458
F 0.766 0.131 0.559
F 0.202 0.804 0.832
F 0.800 0.129 0.273
F 0.583 0.357 0.414
F 0.154 0.640 0.606
F 0.648 0.639 0.483
F 0.077 0.356 0.536
F 0.701 0.783 0.862
F 0.548 0.191 0.189
F 0.048 0.193 0.680
F 0.983 0.857 0.459
K has 8 F at 2.59–2.92 Å; Rb has 8 F at 2.73–3.08 Å; Ag has 0 or 2 F at 2.70–2.84 Å; Sn has 4 F at 1.96–2.33 Å; Ag–Sn contacts of 2.63 Å.
Volume 18.31 Å³/atom. Energy +1.1 meV/atom.
By those neighbours, the K polyhedra share edges with one another and form chains; the Rb polyhedra share edges with one another and form chains; no two Ag share an anion; the Sn polyhedra share corners with one another and form chains. All the bonds between cations and anions together form isolated groups and a three-dimensional network.

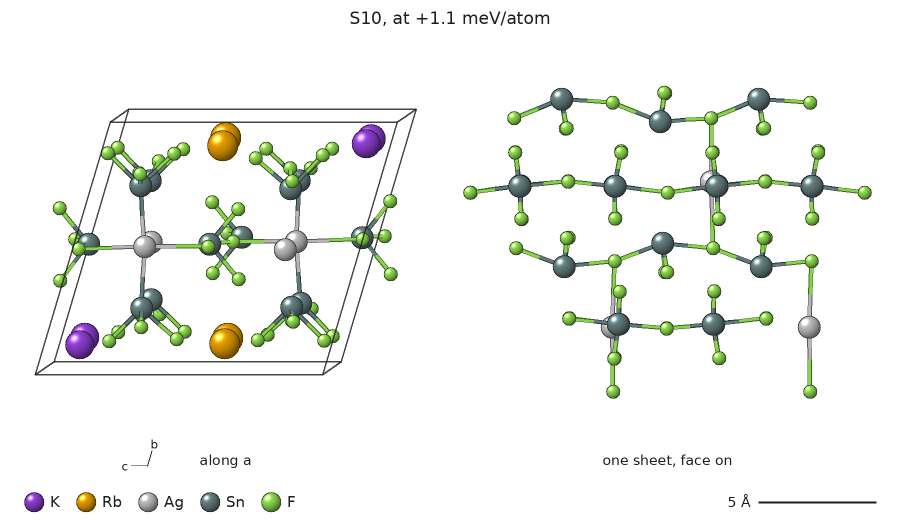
S10, at +1.1 meV/atom, seen along a (left) and as one sheet, face on (right), with its conventional cell outlined. The bonds of K and Rb are left out.

S11, with 60 atoms in the cell that was calculated:
P1; a 8.395, b 11.242, c 12.286, α 74.7, β 89.9, γ 79.2
K 0.611 0.090 0.298
K 0.311 0.286 0.492
K 0.311 0.292 0.993
K 0.115 0.087 0.800
Rb 0.115 0.083 0.297
Rb 0.814 0.279 0.008
Rb 0.614 0.085 0.796
Rb 0.811 0.292 0.507
Ag 0.850 0.683 0.153
Ag 0.491 0.687 0.157
Ag 0.982 0.686 0.653
Ag 0.347 0.691 0.653
Sn 0.919 0.919 0.085
Sn 0.739 0.691 0.362
Sn 0.018 0.440 0.717
Sn 0.398 0.933 0.083
Sn 0.240 0.685 0.443
Sn 0.532 0.450 0.715
Sn 0.898 0.932 0.582
Sn 0.736 0.683 0.942
Sn 0.036 0.448 0.210
Sn 0.418 0.928 0.585
Sn 0.236 0.688 0.863
Sn 0.520 0.441 0.212
F 0.855 0.062 0.437
F 0.641 0.967 0.053
F 0.855 0.044 0.175
F 0.076 0.313 0.631
F 0.977 0.708 0.419
F 0.240 0.542 0.995
F 0.558 0.312 0.359
F 0.278 0.411 0.745
F 0.053 0.307 0.861
F 0.771 0.551 0.499
F 0.137 0.991 0.084
F 0.668 0.839 0.421
F 0.531 0.325 0.626
F 0.204 0.823 0.304
F 0.489 0.670 0.385
F 0.383 0.061 0.439
F 0.790 0.376 0.720
F 0.558 0.317 0.861
F 0.668 0.823 0.807
F 0.638 0.994 0.585
F 0.891 0.057 0.671
F 0.066 0.317 0.125
F 0.976 0.699 0.875
F 0.243 0.539 0.383
F 0.885 0.051 0.939
F 0.288 0.386 0.233
F 0.051 0.318 0.358
F 0.763 0.540 0.875
F 0.137 0.969 0.551
F 0.352 0.058 0.667
F 0.387 0.064 0.165
F 0.191 0.833 0.928
F 0.481 0.670 0.933
F 0.357 0.065 0.938
F 0.781 0.394 0.212
F 0.543 0.311 0.128
K has 7 or 8 F at 2.57–3.08 Å; Rb has 8 or 9 F at 2.70–3.10 Å; Ag has 0 to 4 F at 2.76–3.56 Å (uncounted ones from 3.26); Sn has 4 F at 1.96–2.33 Å; Ag–Sn contacts of 2.62–2.64 Å.
Volume 18.29 Å³/atom. Energy +1.1 meV/atom.
By those neighbours, the K polyhedra share edges with one another and form chains; the Rb polyhedra share edges with one another and form chains; the Ag polyhedra share corners with one another and form isolated groups and chains; the Sn polyhedra share corners with one another and form chains. All the bonds between cations and anions together form isolated groups and a three-dimensional network.

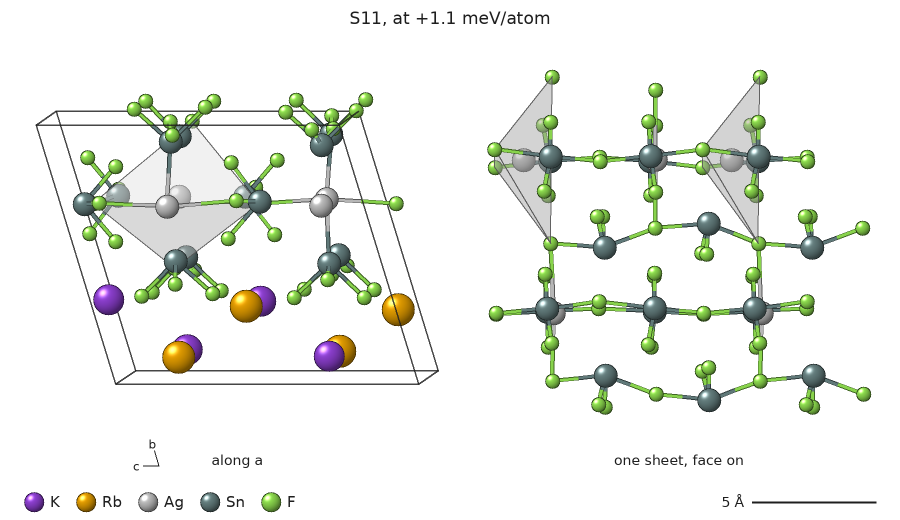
S11, at +1.1 meV/atom, seen along a (left) and as one sheet, face on (right), with its conventional cell outlined. Polyhedra are drawn round Ag where four to nine neighbours enclose it, and the bonds of K and Rb are left out.

S12, with 60 atoms in the cell that was calculated:
P1; a 8.403, b 11.233, c 12.279, α 74.9, β 90.0, γ 79.2
K 0.614 0.089 0.299
K 0.314 0.284 0.503
K 0.312 0.293 0.005
K 0.116 0.088 0.800
Rb 0.116 0.083 0.297
Rb 0.814 0.281 0.997
Rb 0.615 0.086 0.797
Rb 0.812 0.291 0.498
Ag 0.850 0.684 0.154
Ag 0.491 0.688 0.155
Ag 0.982 0.686 0.657
Ag 0.348 0.690 0.652
Sn 0.922 0.920 0.086
Sn 0.739 0.690 0.363
Sn 0.019 0.440 0.714
Sn 0.400 0.934 0.082
Sn 0.239 0.683 0.443
Sn 0.534 0.450 0.711
Sn 0.900 0.931 0.583
Sn 0.737 0.685 0.943
Sn 0.036 0.448 0.213
Sn 0.420 0.926 0.585
Sn 0.238 0.690 0.862
Sn 0.520 0.441 0.216
F 0.684 0.837 0.425
F 0.642 0.969 0.052
F 0.856 0.048 0.172
F 0.064 0.310 0.630
F 0.981 0.682 0.429
F 0.241 0.544 0.992
F 0.858 0.060 0.437
F 0.280 0.410 0.717
F 0.069 0.310 0.860
F 0.749 0.549 0.499
F 0.139 0.991 0.085
F 0.389 0.063 0.167
F 0.548 0.321 0.626
F 0.180 0.821 0.305
F 0.482 0.690 0.377
F 0.385 0.059 0.439
F 0.791 0.374 0.731
F 0.543 0.322 0.859
F 0.669 0.825 0.808
F 0.640 0.993 0.585
F 0.891 0.058 0.670
F 0.051 0.319 0.127
F 0.977 0.703 0.876
F 0.260 0.536 0.381
F 0.888 0.049 0.938
F 0.289 0.386 0.218
F 0.067 0.318 0.360
F 0.767 0.542 0.875
F 0.139 0.968 0.552
F 0.354 0.057 0.669
F 0.560 0.313 0.130
F 0.194 0.835 0.927
F 0.482 0.672 0.931
F 0.357 0.067 0.938
F 0.782 0.396 0.237
F 0.545 0.309 0.361
K has 7 or 8 F at 2.58–3.06 Å; Rb has 8 or 9 F at 2.71–3.23 Å; Ag has 0 to 4 F at 2.74–3.55 Å (uncounted ones from 3.26); Sn has 4 F at 1.96–2.33 Å; Ag–Sn contacts of 2.63–2.64 Å.
Volume 18.30 Å³/atom. Energy +1.2 meV/atom.
By those neighbours, the K polyhedra share edges with one another and form chains; the Rb polyhedra share corners and edges with one another and form chains; the Ag polyhedra share corners with one another and form isolated groups and chains; the Sn polyhedra share corners with one another and form chains. All the bonds between cations and anions together form isolated groups and a three-dimensional network.

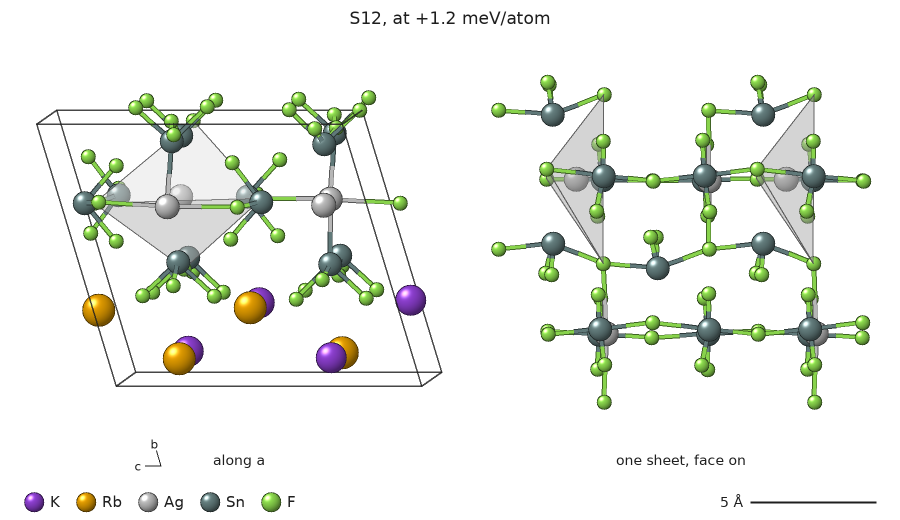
S12, at +1.2 meV/atom, seen along a (left) and as one sheet, face on (right), with its conventional cell outlined. Polyhedra are drawn round Ag where four to nine neighbours enclose it, and the bonds of K and Rb are left out.

S13, with 60 atoms in the cell that was calculated:
P1; a 7.435, b 11.232, c 14.029, α 106.4, β 98.4, γ 96.3
K 0.884 0.595 0.237
K 0.682 0.802 0.034
K 0.628 0.603 0.480
K 0.177 0.795 0.532
Rb 0.427 0.803 0.282
Rb 0.924 0.801 0.782
Rb 0.384 0.595 0.730
Rb 0.133 0.607 0.986
Ag 0.342 0.203 0.077
Ag 0.025 0.197 0.397
Ag 0.841 0.196 0.576
Ag 0.528 0.203 0.897
Sn 0.584 0.204 0.417
Sn 0.962 0.951 0.317
Sn 0.335 0.439 0.200
Sn 0.711 0.200 0.127
Sn 0.207 0.968 0.080
Sn 0.103 0.444 0.443
Sn 0.081 0.202 0.916
Sn 0.461 0.957 0.817
Sn 0.841 0.435 0.700
Sn 0.212 0.194 0.625
Sn 0.704 0.959 0.578
Sn 0.599 0.449 0.945
F 0.692 0.215 0.283
F 0.228 0.506 0.333
F 0.476 0.351 0.400
F 0.197 0.571 0.170
F 0.551 0.566 0.283
F 0.095 0.822 0.353
F 0.097 0.896 0.188
F 0.412 0.066 0.315
F 0.768 0.818 0.223
F 0.862 0.191 0.004
F 0.473 0.488 0.077
F 0.906 0.346 0.195
F 0.946 0.570 0.422
F 0.797 0.577 0.040
F 0.371 0.841 0.091
F 0.796 0.914 0.421
F 0.833 0.055 0.136
F 0.502 0.827 0.487
F 0.190 0.205 0.780
F 0.730 0.507 0.833
F 0.969 0.345 0.893
F 0.708 0.562 0.658
F 0.047 0.568 0.784
F 0.596 0.831 0.857
F 0.594 0.893 0.688
F 0.908 0.062 0.817
F 0.263 0.827 0.724
F 0.363 0.189 0.503
F 0.007 0.480 0.584
F 0.412 0.335 0.696
F 0.459 0.582 0.923
F 0.303 0.577 0.530
F 0.861 0.828 0.587
F 0.296 0.923 0.923
F 0.330 0.047 0.631
F 0.004 0.837 0.989
K has 7 or 8 F at 2.58–3.12 Å; Rb has 7 or 9 F at 2.70–3.16 Å (uncounted ones from 3.25); Ag has 0 to 4 F at 2.74–3.56 Å (uncounted ones from 3.25); Sn has 4 F at 1.96–2.33 Å; Ag–Sn contacts of 2.63–2.64 Å.
Volume 18.30 Å³/atom. Energy +1.2 meV/atom.
By those neighbours, the K polyhedra share edges with one another and form chains; the Rb polyhedra share edges with one another and form chains; the Ag polyhedra share corners with one another and form isolated groups; the Sn polyhedra share corners with one another and form chains. All the bonds between cations and anions together form isolated groups and a three-dimensional network.

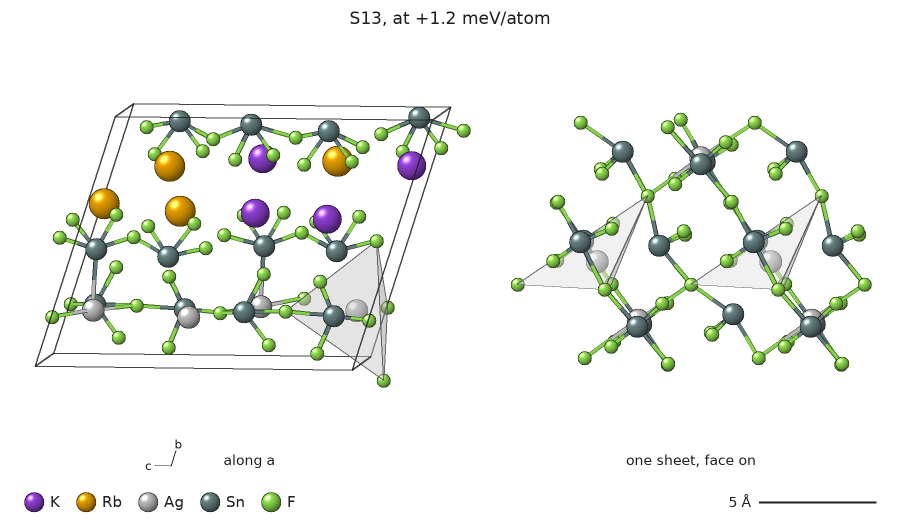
S13, at +1.2 meV/atom, seen along a (left) and as one sheet, face on (right), with its conventional cell outlined. Polyhedra are drawn round Ag where four to nine neighbours enclose it, and the bonds of K and Rb are left out.

S14, with 60 atoms in the cell that was calculated:
P1; a 7.443, b 7.474, c 21.131, α 88.9, β 88.8, γ 68.4
K 0.472 0.196 0.364
K 0.971 0.185 0.457
K 0.938 0.679 0.957
K 0.943 0.179 0.859
Rb 0.476 0.687 0.458
Rb 0.973 0.696 0.346
Rb 0.433 0.184 0.965
Rb 0.449 0.681 0.858
Ag 0.878 0.166 0.161
Ag 0.566 0.568 0.156
Ag 0.335 0.288 0.658
Ag 0.959 0.645 0.657
Sn 0.924 0.173 0.038
Sn 0.911 0.631 0.156
Sn 0.465 0.712 0.274
Sn 0.420 0.695 0.041
Sn 0.439 0.263 0.157
Sn 0.977 0.198 0.279
Sn 0.486 0.168 0.540
Sn 0.435 0.610 0.658
Sn 0.946 0.690 0.780
Sn 0.969 0.689 0.533
Sn 0.018 0.186 0.658
Sn 0.464 0.173 0.779
F 0.030 0.744 0.089
F 0.657 0.396 0.015
F 0.601 0.290 0.474
F 0.387 0.558 0.340
F 0.193 0.341 0.109
F 0.839 0.873 0.207
F 0.879 0.554 0.468
F 0.764 0.480 0.297
F 0.562 0.837 0.340
F 0.211 0.960 0.015
F 0.076 0.815 0.468
F 0.837 0.111 0.347
F 0.535 0.040 0.100
F 0.136 0.531 0.214
F 0.340 0.091 0.474
F 0.193 0.915 0.302
F 0.111 0.282 0.344
F 0.366 0.120 0.226
F 0.509 0.747 0.588
F 0.241 0.462 0.516
F 0.025 0.314 0.975
F 0.853 0.550 0.846
F 0.746 0.427 0.651
F 0.529 0.717 0.728
F 0.299 0.593 0.975
F 0.219 0.461 0.799
F 0.050 0.811 0.845
F 0.707 0.921 0.504
F 0.570 0.777 0.975
F 0.314 0.087 0.844
F 0.913 0.100 0.584
F 0.190 0.883 0.665
F 0.846 0.043 0.969
F 0.685 0.917 0.812
F 0.575 0.284 0.845
F 0.885 0.121 0.732
K has 6 or 7 F at 2.56–2.98 Å; Rb has 9 or 10 F at 2.78–3.23 Å; Ag has 0 to 2 F at 2.49–2.90 Å; Sn has 3 or 4 F at 1.96–2.35 Å; Ag–Sn contacts of 2.63–2.69 Å.
Volume 18.21 Å³/atom. Energy +1.2 meV/atom.
By those neighbours, the K polyhedra share edges with one another and form chains; the Rb polyhedra share edges with one another and form chains; no two Ag share an anion; the Sn polyhedra share corners with one another and form isolated groups and chains. All the bonds between cations and anions together form isolated groups and a three-dimensional network.

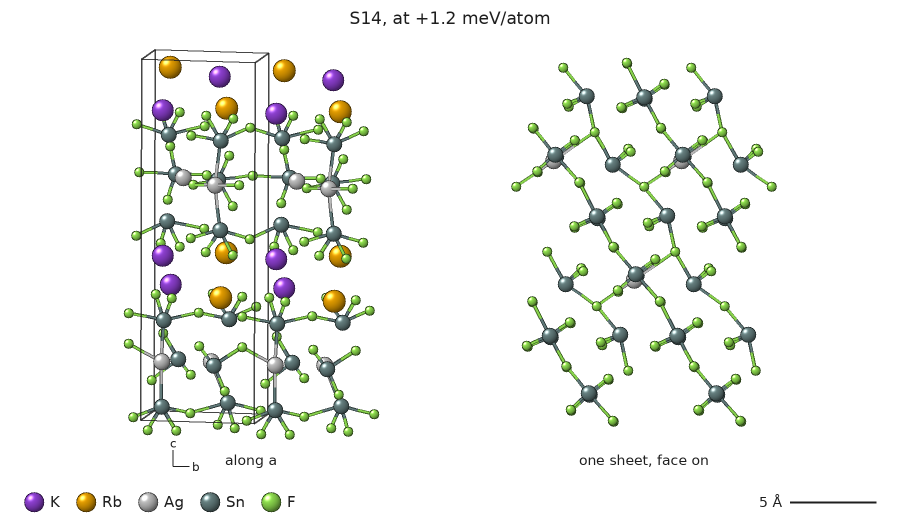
S14, at +1.2 meV/atom, seen along a (left) and as one sheet, face on (right), with its conventional cell outlined. The bonds of K and Rb are left out.

S15, with 60 atoms in the cell that was calculated:
P1; a 7.437, b 11.232, c 14.026, α 106.5, β 98.4, γ 96.2
K 0.935 0.803 0.778
K 0.641 0.598 0.477
K 0.689 0.792 0.024
K 0.138 0.598 0.975
Rb 0.394 0.596 0.727
Rb 0.187 0.791 0.526
Rb 0.437 0.802 0.275
Rb 0.892 0.592 0.226
Ag 0.790 0.198 0.613
Ag 0.975 0.195 0.433
Ag 0.294 0.195 0.110
Ag 0.479 0.198 0.931
Sn 0.107 0.198 0.883
Sn 0.480 0.959 0.810
Sn 0.858 0.445 0.692
Sn 0.237 0.195 0.593
Sn 0.720 0.951 0.567
Sn 0.113 0.430 0.429
Sn 0.606 0.201 0.384
Sn 0.980 0.959 0.307
Sn 0.357 0.441 0.192
Sn 0.736 0.191 0.092
Sn 0.216 0.949 0.063
Sn 0.613 0.436 0.931
F 0.126 0.184 0.727
F 0.724 0.503 0.822
F 0.986 0.344 0.875
F 0.727 0.575 0.656
F 0.053 0.577 0.786
F 0.619 0.832 0.847
F 0.586 0.890 0.676
F 0.914 0.052 0.813
F 0.267 0.830 0.728
F 0.458 0.215 0.508
F 0.023 0.478 0.586
F 0.404 0.336 0.695
F 0.951 0.557 0.418
F 0.317 0.560 0.520
F 0.866 0.823 0.592
F 0.830 0.913 0.429
F 0.353 0.053 0.613
F 0.523 0.818 0.476
F 0.628 0.183 0.227
F 0.222 0.500 0.320
F 0.489 0.348 0.374
F 0.221 0.566 0.152
F 0.553 0.571 0.286
F 0.112 0.828 0.342
F 0.095 0.890 0.175
F 0.403 0.061 0.316
F 0.772 0.829 0.221
F 0.955 0.204 0.004
F 0.523 0.479 0.087
F 0.909 0.329 0.193
F 0.455 0.566 0.922
F 0.814 0.568 0.021
F 0.369 0.821 0.081
F 0.322 0.912 0.925
F 0.842 0.044 0.110
F 0.013 0.819 0.973
K has 7 or 9 F at 2.58–3.18 Å; Rb has 7 or 9 F at 2.70–3.26 Å (uncounted ones from 3.26); Ag has 0 to 4 F at 2.74–3.56 Å (uncounted ones from 3.24); Sn has 4 F at 1.96–2.34 Å; Ag–Sn contacts of 2.63–2.64 Å.
Volume 18.29 Å³/atom. Energy +1.3 meV/atom.
By those neighbours, the K polyhedra share edges with one another and form chains; the Rb polyhedra share edges with one another and form chains; the Ag polyhedra share corners with one another and form isolated groups; the Sn polyhedra share corners with one another and form chains. All the bonds between cations and anions together form isolated groups and a three-dimensional network.

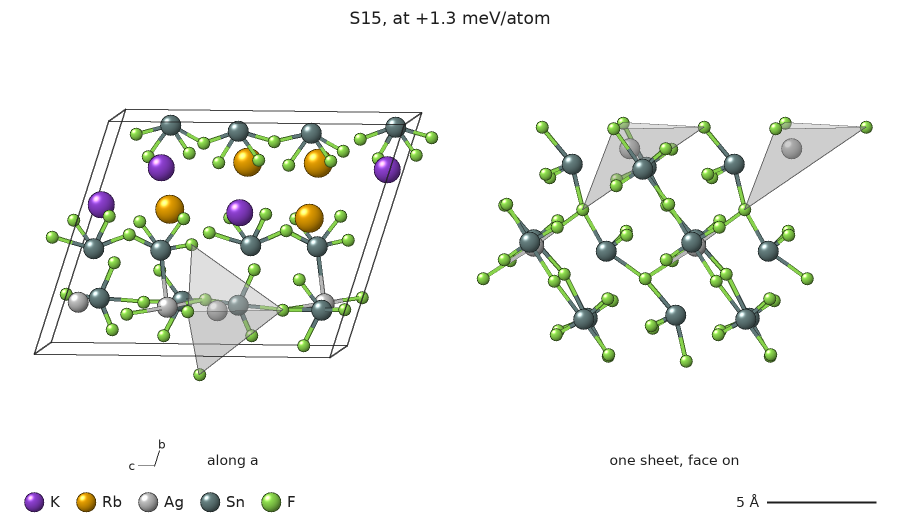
S15, at +1.3 meV/atom, seen along a (left) and as one sheet, face on (right), with its conventional cell outlined. Polyhedra are drawn round Ag where four to nine neighbours enclose it, and the bonds of K and Rb are left out.

S274, with 30 atoms in the cell that was calculated:
P1; a 6.151, b 8.541, c 11.176, α 101.2, β 105.3, γ 90.0
K 0.187 0.304 0.883
K 0.751 0.602 0.089
Rb 0.789 0.102 0.092
Rb 0.146 0.799 0.876
Ag 0.565 0.483 0.485
Ag 0.367 0.983 0.484
Sn 0.590 0.998 0.725
Sn 0.346 0.376 0.243
Sn 0.039 0.192 0.490
Sn 0.896 0.688 0.480
Sn 0.350 0.874 0.243
Sn 0.588 0.497 0.728
F 0.430 0.553 0.863
F 0.507 0.862 0.109
F 0.951 0.314 0.351
F 0.984 0.881 0.618
F 0.290 0.126 0.190
F 0.845 0.807 0.339
F 0.884 0.066 0.851
F 0.056 0.377 0.114
F 0.563 0.269 0.767
F 0.370 0.627 0.203
F 0.719 0.180 0.491
F 0.650 0.776 0.780
F 0.090 0.383 0.630
F 0.216 0.675 0.478
F 0.432 0.036 0.862
F 0.505 0.347 0.106
F 0.055 0.833 0.112
F 0.878 0.522 0.863
K has 8 F at 2.64–2.94 Å; Rb has 8 F at 2.74–3.02 Å; Ag has 2 F at 2.70–2.77 Å; Sn has 3 or 4 F at 1.97–2.35 Å; Ag–Sn contacts of 2.65–2.67 Å.
Volume 18.49 Å³/atom. Energy +8.6 meV/atom.
By those neighbours, the K polyhedra share edges with one another and form chains; the Rb polyhedra share edges with one another and form chains; the Ag polyhedra share corners with one another and form chains; the Sn polyhedra share corners with one another and form isolated groups and chains. All the bonds between cations and anions together form a three-dimensional network.

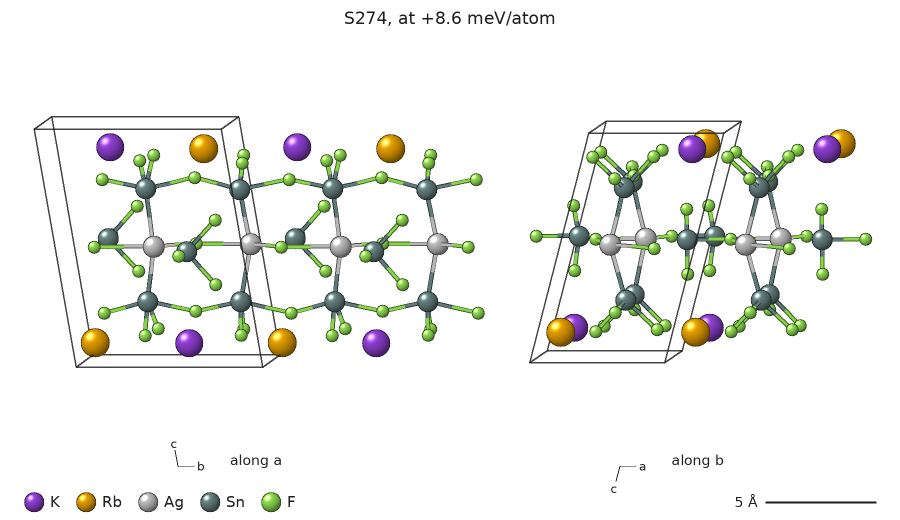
S274, at +8.6 meV/atom, seen along a (left) and along b (right), with its conventional cell outlined. The bonds of K and Rb are left out.

S544, with 30 atoms in the cell that was calculated:
P1; a 7.529, b 7.531, c 11.231, α 70.5, β 82.6, γ 67.5
K 0.518 0.186 0.090
K 0.017 0.274 0.916
Rb 0.020 0.668 0.128
Rb 0.519 0.794 0.878
Ag 0.470 0.433 0.499
Ag 0.966 0.929 0.507
Sn 0.016 0.097 0.264
Sn 0.516 0.358 0.742
Sn 0.970 0.428 0.506
Sn 0.517 0.601 0.256
Sn 0.015 0.855 0.749
Sn 0.468 0.932 0.501
F 0.740 0.058 0.797
F 0.801 0.401 0.220
F 0.880 0.084 0.129
F 0.379 0.211 0.877
F 0.654 0.386 0.870
F 0.155 0.251 0.136
F 0.179 0.365 0.376
F 0.241 0.851 0.210
F 0.845 0.701 0.376
F 0.436 0.535 0.120
F 0.608 0.802 0.129
F 0.124 0.552 0.565
F 0.300 0.620 0.785
F 0.680 0.744 0.629
F 0.936 0.652 0.886
F 0.622 0.116 0.437
F 0.344 0.077 0.630
F 0.108 0.929 0.876
K has 6 F at 2.58–2.74 Å; Rb has 10 F at 2.87–3.02 Å; Ag has 2 or 3 F at 2.51–2.96 Å (uncounted ones from 3.01); Sn has 3 or 4 F at 1.98–2.18 Å; Ag–Sn contacts of 2.64 Å.
Volume 18.48 Å³/atom. Energy +12.7 meV/atom.
By those neighbours, the K polyhedra share edges with one another and form chains; the Rb polyhedra share edges with one another and form chains; the Ag polyhedra share corners with one another and form chains; the Sn polyhedra share corners with one another and form isolated groups and chains. All the bonds between cations and anions together form a three-dimensional network.

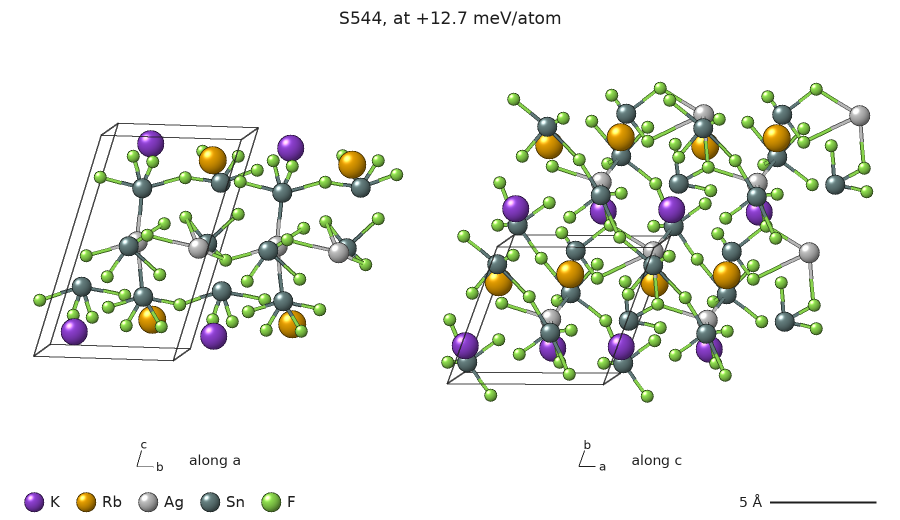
S544, at +12.7 meV/atom, seen along a (left) and along c (right), with its conventional cell outlined. The bonds of K and Rb are left out.

S574, with 30 atoms in the cell that was calculated:
Cc; a 7.405, b 21.039, c 7.593, α 90.0, β 110.5, γ 90.0
K 4a 0.975 0.452 0.228
Rb 4a 0.971 0.057 0.219
Ag 4a 0.086 0.249 0.734
Sn 4a 0.956 0.254 0.244
Sn 4a 0.957 0.369 0.707
Sn 4a 0.460 0.371 0.205
F 4a 0.875 0.433 0.855
F 4a 0.061 0.439 0.594
F 4a 0.247 0.393 0.949
F 4a 0.140 0.185 0.361
F 4a 0.066 0.260 0.045
F 4a 0.129 0.326 0.370
F 4a 0.842 0.062 0.812
F 4a 0.196 0.108 0.996
F 4a 0.106 0.062 0.626
K has 7 F at 2.58–2.95 Å; Rb has 9 F at 2.81–3.00 Å; Ag has 1 F at 2.43 Å; Sn has 3 or 4 F at 1.96–2.34 Å; Ag–Sn contacts of 2.67–2.68 Å.
Volume 18.46 Å³/atom. Energy +12.9 meV/atom.
By those neighbours, the K polyhedra share edges with one another and form chains; the Rb polyhedra share edges with one another and form chains; no two Ag share an anion; the Sn polyhedra share corners with one another and form isolated groups and chains. All the bonds between cations and anions together form a three-dimensional network.

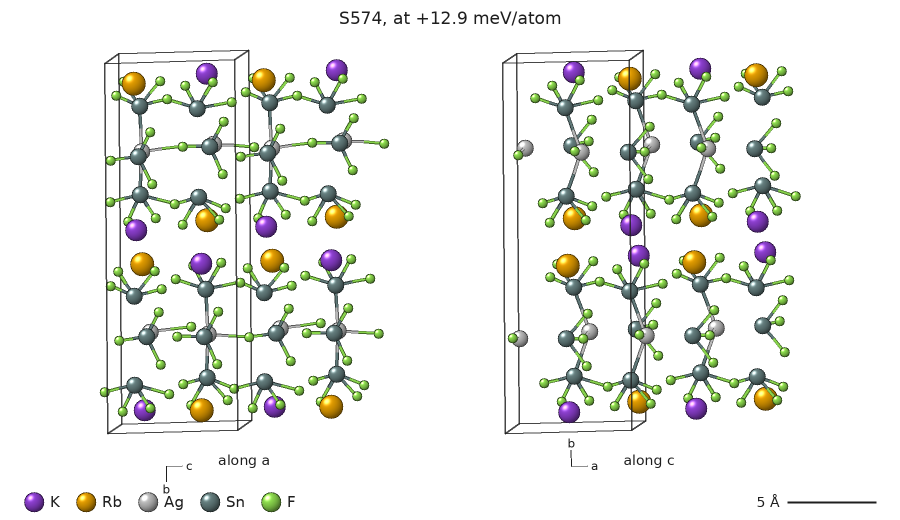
S574, at +12.9 meV/atom, seen along a (left) and along c (right), with its conventional cell outlined. The bonds of K and Rb are left out.

The lowest state's formation energy from the elements is -2.436 eV per atom. It lies at +47.7 meV/atom against the lowest mixture of the competing phases that were tried. At 0 K in this potential, KRbAgSn3F9 is unstable against decomposition into SnF2, Ag, KSn2F5 and Rb2SnF6. In this potential, at 100, 200, 300, 450, 600, 750 and 900 K KRbAgSn3F9 is unstable, and would split into Ag, KSn2F5, Rb2SnF6 and SnF2.
